# The orderings of Sc2Ti3Si3H30 on framework F2

The nominal charges in Sc2Ti3Si3H30 are Sc +3, Ti +4, Si +4 and H -1. This lists ways in which its elements can be arranged on one framework, each relaxed, atoms and cell together. These energies come from a learned interatomic potential, not from DFT, and are for static structures at zero pressure.

Framework F2 was taken from state S5. In its cell of 38 atoms, Si, Sc and Ti share sites, which gives 560 arrangements. With the shared sites taken as alike it has space group P1, and 1 symmetry operations map the cell on itself. Symmetry leaves 560 distinct ones, and all were relaxed. In 457 the atoms left the framework as they relaxed.

The mean cell, in Å and degrees: a 4.450, b 5.577, c 17.903, α 91.2, β 83.0, γ 66.7
Its other atoms, in fractional coordinates:
H 0.911 0.577 0.821
H 0.377 0.160 0.194
H 0.321 0.570 0.363
H 0.437 0.169 0.606
H 0.262 0.808 0.249
H 0.835 0.417 0.483
H 0.823 0.591 0.363
H 0.303 0.880 0.781
H 0.161 0.930 0.767
H 0.470 0.198 0.898
H 0.879 0.412 0.007
H 0.169 0.728 0.952
H 0.571 0.160 0.306
H 0.077 0.998 0.435
H 0.776 0.797 0.248
H 0.239 0.808 0.933
H 0.725 0.533 0.137
H 0.647 0.600 0.653
H 0.039 0.183 0.305
H 0.853 0.510 0.839
H 0.354 0.393 0.485
H 0.569 0.974 0.428
H 0.658 0.180 0.715
H 0.949 0.078 0.091
H 0.916 0.214 0.599
H 0.614 0.102 0.893
H 0.621 0.815 0.545
H 0.118 0.818 0.542
H 0.142 0.570 0.664
H 0.411 0.362 0.065
The shared sites:
1 0.466 0.697 0.453
2 0.182 0.317 0.397
3 0.747 0.344 0.076
4 0.415 0.015 0.256
5 0.002 0.523 0.572
6 0.945 0.876 0.347
7 0.749 0.073 0.523
8 0.549 0.365 0.653

Each line gives the elements on the shared sites in that order, the space group before relaxing if it isn't P1, the number of arrangements that symmetry makes the same as this one, the relaxed volume in Å³/atom, and the energy in meV per atom above the lowest state of Sc2Ti3Si3H30 that the search found. These are the 100 lowest of the 560, in no order.

Ti Ti Si Ti Si Si Sc Sc, ×1, 9.48, +107.3, left the framework
Si Sc Si Si Sc Ti Ti Ti, ×1, 10.53, +106.9
Sc Ti Si Si Ti Sc Ti Si, ×1, 10.17, +0.2
Si Ti Si Si Ti Sc Sc Ti, ×1, 10.96, +92.0
Ti Si Si Sc Ti Ti Sc Si, ×1, 10.26, +88.7, left the framework
Sc Ti Si Si Sc Ti Ti Si, ×1, 10.23, +0.3
Ti Sc Ti Ti Si Sc Si Si, ×1, 11.03, +87.4, left the framework
Si Ti Ti Sc Si Sc Ti Si, ×1, 10.79, +106.6, left the framework
Ti Ti Si Sc Si Sc Ti Si, ×1, 11.01, +72.9, left the framework
Sc Si Ti Ti Si Ti Sc Si, ×1, 11.37, +109.0, left the framework
Ti Si Si Sc Ti Sc Ti Si, ×1, 9.98, +88.9
Si Sc Ti Sc Si Ti Ti Si, ×1, 9.54, +106.9, left the framework
Ti Sc Si Sc Si Ti Ti Si, ×1, 11.62, +93.6, left the framework
Sc Ti Si Si Ti Ti Sc Si, ×1, 10.23, +5.3
Sc Sc Si Si Ti Ti Ti Si, ×1, 10.22, +5.3
Ti Ti Si Sc Si Ti Sc Si, ×1, 11.47, +78.6, left the framework
Ti Si Si Sc Sc Ti Ti Si, ×1, 10.47, +101.7, left the framework
Ti Si Si Ti Ti Si Sc Sc, ×1, 11.42, +101.4, left the framework
Si Ti Ti Sc Si Ti Sc Si, ×1, 10.55, +82.8, left the framework
Sc Ti Si Sc Ti Si Ti Si, ×1, 10.39, +84.9, left the framework
Ti Sc Si Si Sc Si Ti Ti, ×1, 11.09, +94.9
Ti Ti Si Si Sc Sc Si Ti, ×1, 10.63, +106.8
Ti Sc Si Ti Si Ti Sc Si, ×1, 11.64, +97.4, left the framework
Sc Ti Si Si Ti Ti Si Sc, ×1, 10.05, +99.5
Ti Si Si Si Ti Ti Sc Sc, ×1, 10.85, +104.5
Sc Ti Si Si Si Sc Ti Ti, ×1, 10.47, +66.1, left the framework
Sc Sc Si Ti Ti Si Ti Si, ×1, 9.86, +76.4, left the framework
Sc Ti Si Ti Ti Sc Si Si, ×1, 9.81, +111.5, left the framework
Ti Si Si Ti Ti Sc Sc Si, ×1, 10.10, +93.2, left the framework
Ti Si Si Sc Ti Si Ti Sc, ×1, 9.99, +111.6, left the framework
Ti Ti Si Si Si Sc Ti Sc, ×1, 10.52, +39.0, left the framework
Sc Ti Si Ti Ti Si Sc Si, ×1, 10.60, +67.7, left the framework
Ti Sc Si Si Si Ti Ti Sc, ×1, 10.68, +16.8, left the framework
Ti Ti Ti Sc Si Sc Si Si, ×1, 10.84, +89.6, left the framework
Sc Ti Si Ti Sc Si Ti Si, ×1, 10.48, +74.0, left the framework
Ti Si Si Si Ti Sc Ti Sc, ×1, 10.29, +98.9, left the framework
Ti Ti Si Sc Si Si Ti Sc, ×1, 9.81, +62.9, left the framework
Sc Ti Si Si Si Ti Sc Ti, ×1, 10.35, +79.5
Ti Sc Si Si Sc Ti Si Ti, ×1, 10.43, +103.7
Ti Si Si Ti Sc Sc Ti Si, ×1, 10.47, +108.3, left the framework
Sc Ti Si Si Ti Si Ti Sc, ×1, 11.40, +92.4
Sc Sc Si Si Si Ti Ti Ti, ×1, 10.49, +90.1, left the framework
Ti Ti Si Ti Si Sc Sc Si, ×1, 11.33, +83.7, left the framework
Ti Ti Si Si Si Ti Sc Sc, ×1, 10.20, +73.5, left the framework
Ti Sc Si Si Ti Si Sc Ti, ×1, 11.17, +102.9
Ti Si Si Si Sc Ti Ti Sc, ×1, 10.14, +72.0, left the framework
Ti Sc Si Sc Ti Si Ti Si, ×1, 9.71, +80.2, left the framework
Ti Ti Si Sc Ti Sc Si Si, ×1, 9.63, +95.2, left the framework
Si Ti Si Sc Ti Si Ti Sc, ×1, 10.59, +108.9, left the framework
Si Sc Si Si Ti Ti Ti Sc, ×1, 10.40, +99.8, left the framework
Si Ti Si Si Ti Ti Sc Sc, ×1, 10.23, +86.0, left the framework
Ti Ti Si Sc Sc Ti Si Si, ×1, 10.19, +97.5, left the framework
Ti Sc Si Si Ti Ti Sc Si, ×1, 10.22, +2.8
Si Sc Si Ti Sc Ti Ti Si, ×1, 10.19, +91.6, left the framework
Sc Ti Si Sc Si Ti Ti Si, ×1, 11.79, +94.3, left the framework
Ti Ti Si Sc Ti Si Sc Si, ×1, 10.26, +38.8, left the framework
Sc Sc Ti Ti Si Ti Si Si, ×1, 10.87, +84.5, left the framework
Ti Ti Si Si Sc Sc Ti Si, ×1, 10.24, +0.4
Si Ti Si Ti Ti Sc Sc Si, ×1, 10.54, +111.1
Ti Ti Si Sc Sc Si Ti Si, ×1, 9.94, +33.4, left the framework
Ti Ti Si Si Ti Sc Sc Si, ×1, 10.22, +2.6
Si Ti Si Si Sc Ti Ti Sc, ×1, 10.48, +102.0
Sc Si Si Sc Ti Ti Ti Si, ×1, 10.01, +98.2
Si Sc Si Ti Ti Ti Sc Si, ×1, 10.43, +108.4
Ti Sc Si Si Sc Ti Ti Si, ×1, 10.22, +2.7
Ti Si Si Ti Sc Si Sc Ti, ×1, 11.30, +109.4, left the framework
Ti Ti Si Si Sc Ti Sc Si, ×1, 10.21, +6.2
Si Ti Si Si Ti Sc Ti Sc, ×1, 10.23, +93.9
Ti Sc Si Si Ti Sc Ti Si, ×1, 10.24, +6.2
Si Sc Si Sc Ti Ti Ti Si, ×1, 10.14, +85.2
Sc Si Si Ti Ti Ti Sc Si, ×1, 10.38, +104.8, left the framework
Ti Ti Si Si Ti Sc Si Sc, ×1, 10.62, +103.7
Ti Sc Si Si Ti Si Ti Sc, ×1, 11.72, +83.0, left the framework
Ti Si Si Si Sc Ti Sc Ti, ×1, 10.68, +102.1
Sc Ti Si Si Sc Ti Si Ti, ×1, 10.64, +104.1
Ti Ti Si Ti Sc Si Sc Si, ×1, 10.59, +84.1, left the framework
Ti Sc Si Si Si Ti Sc Ti, ×1, 10.15, +89.9
Ti Ti Si Si Ti Si Sc Sc, ×1, 10.79, +108.2
Sc Ti Si Ti Si Sc Ti Si, ×1, 10.68, +106.3
Ti Sc Si Ti Sc Si Ti Si, ×1, 10.07, +86.4
Ti Ti Si Ti Sc Sc Si Si, ×1, 9.82, +95.2, left the framework
Ti Ti Si Si Sc Ti Si Sc, ×1, 10.10, +89.5
Si Ti Si Sc Ti Ti Sc Si, ×1, 10.29, +104.2
Sc Sc Si Si Ti Si Ti Ti, ×1, 11.62, +99.4
Sc Ti Si Si Si Ti Ti Sc, ×1, 10.39, +85.5, left the framework
Sc Ti Si Si Ti Sc Si Ti, ×1, 10.41, +90.9
Ti Ti Sc Sc Si Ti Si Si, ×1, 10.05, +107.2, left the framework
Ti Ti Si Si Si Sc Sc Ti, ×1, 10.41, +87.9, left the framework
Si Ti Si Sc Sc Ti Ti Si, ×1, 10.21, +102.1
Ti Si Si Si Sc Sc Ti Ti, ×1, 10.10, +98.2
Ti Ti Si Si Sc Si Ti Sc, ×1, 10.30, +88.8
Sc Sc Si Si Ti Ti Si Ti, ×1, 10.57, +100.3, left the framework
Ti Sc Si Ti Ti Si Sc Si, ×1, 10.07, +86.4, left the framework
Sc Si Si Ti Ti Sc Ti Si, ×1, 10.53, +102.9, left the framework
Si Ti Si Sc Ti Sc Ti Si, ×1, 10.24, +98.6, left the framework
Ti Sc Si Ti Ti Sc Si Si, ×1, 9.99, +110.5, left the framework
Ti Sc Si Si Si Sc Ti Ti, ×1, 10.78, +84.8
Ti Sc Si Si Ti Ti Si Sc, ×1, 10.70, +91.1, left the framework
Sc Ti Si Ti Si Ti Sc Si, ×1, 11.40, +93.4, left the framework
Sc Si Si Ti Sc Ti Ti Si, ×1, 10.48, +107.8

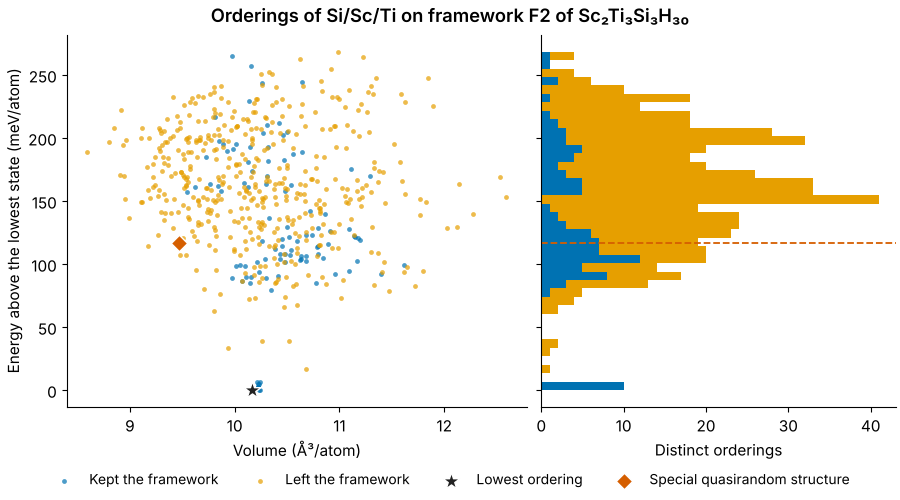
The 560 distinct orderings of Si/Sc/Ti in the 38-atom cell of framework F2 lie from +0.2 to +268.5 meV/atom once relaxed. The special quasirandom structure lies at +116.6. The mean over all arrangements is +157.9. In 457 the atoms left the framework.
